# Molecular dynamics: survival, melting and thermal motion: USb3Ir2, polymorph F1

USb3Ir2 is treated as an alloy, with no charges.

Classical molecular dynamics in the open learned potential PET-OMat (pet-omat-s v1.0.0), which learned PBE and PBE+U, by velocity Verlet with stochastic rescaling of the velocities and of the cell, which sample the constant-temperature, constant-pressure ensemble. It asks whether the structure survives heat, where it melts, and how its atoms move. The nuclei are classical, which overstates the heat capacity and the expansion of light or stiffly bound atoms near room temperature, and understates their motion. The potential has no explicit electrons or spins. The runs last tens of picoseconds in small boxes, so surviving them shows that nothing happens quickly, and says nothing of slow decomposition. PET-OMat has no spin–orbit coupling, and no bar covers that. The atomic mass is taken as 238 for U, and the heat and damage of radioactive decay are left out.

Polymorph F1 has several orderings. Only F1-1 was run, and it stands for orderings that have 100% of the weight at 300 K. No run is long enough for the orderings to come to equilibrium, so each keeps the one that it began with unless atoms are seen to move.

## The box

Relaxed again in the learned potential PET-OMat, the cell has 24 atoms, with a = 7.280, b = 9.171 and c = 9.172 Å, α = 60.0°, β = 90.0° and γ = 90.0°. Its volume is 22.094 Å³ per atom, 1.0% more than in r²SCAN+rVV10. This is the smallest cell with its shortest edges, and all directions below refer to it.

| Atom | Element | x | y | z |
| --- | --- | --- | --- | --- |
| 1 | Sb | 0.3192 | 0.9462 | 0.6122 |
| 2 | Sb | 0.8194 | 0.1141 | 0.5287 |
| 3 | Sb | 0.1808 | 0.3571 | 0.5285 |
| 4 | Sb | 0.1808 | 0.1143 | 0.2664 |
| 5 | Sb | 0.6806 | 0.4412 | 0.6124 |
| 6 | Sb | 0.8191 | 0.3580 | 0.0232 |
| 7 | Sb | 0.3189 | 0.4413 | 0.8559 |
| 8 | Sb | 0.1808 | 0.6192 | 0.0237 |
| 9 | Sb | 0.8191 | 0.6193 | 0.2665 |
| 10 | Sb | 0.6809 | 0.9464 | 0.3504 |
| 11 | Sb | 0.3191 | 0.7033 | 0.3505 |
| 12 | Sb | 0.6805 | 0.7035 | 0.8553 |
| 13 | Ir | 0.5000 | 0.1805 | 0.0894 |
| 14 | Ir | 0.5000 | 0.7298 | 0.0895 |
| 15 | Ir | 0.0001 | 0.8806 | 0.2386 |
| 16 | Ir | 0.5001 | 0.1805 | 0.6383 |
| 17 | Ir | 0.0001 | 0.8796 | 0.7892 |
| 18 | Ir | 0.9997 | 0.3310 | 0.7889 |
| 19 | Ir | 0.5000 | 0.6969 | 0.6062 |
| 20 | Ir | 1.0000 | 0.3637 | 0.2728 |
| 21 | U | 0.2503 | 0.0300 | 0.9398 |
| 22 | U | 0.9998 | 0.6967 | 0.6064 |
| 23 | U | 0.5002 | 0.3635 | 0.2731 |
| 24 | U | 0.7504 | 0.0305 | 0.9396 |

It was repeated 2×2×2 times, which gives 192 atoms and a box 14.6 Å wide at its narrowest. The time step was 3 fs, set by the lightest atom.

## Heating until it flows

Three independent runs began at 100 K and were heated at 20 K/ps at zero pressure, with the cell free to change size and shape. The first run's table has every element. Each row is a mean over 2 ps. An element's order is the projection of its 20 strongest Bragg amplitudes on those of the crystal at rest, Re Σ F(hkl) F₀(hkl)* / Σ |F₀(hkl)|². Vibration lowers it gently, and melting takes it to 0. Its move is the mean squared shift, in Å², of its atoms' mean positions since two rows before. The order counts as lost from where its mean over the atoms stays under 0.25, which sliding layers or turning groups can bring about too. The box flows from where every element's move stays over 1.5 Å².

| T (K) | Enthalpy (meV/atom) | V (Å³/atom) | Sb order | Ir order | U order | Mean order | Sb move | Ir move | U move |
| --- | --- | --- | --- | --- | --- | --- | --- | --- | --- |
| 120 | 0.0 | 22.155 | 0.99 | 0.99 | 0.99 | 0.99 | 0.00 | 0.00 | 0.00 |
| 160 | 10.0 | 22.196 | 0.99 | 0.99 | 0.99 | 0.99 | 0.00 | 0.00 | 0.00 |
| 199 | 20.8 | 22.221 | 0.99 | 0.98 | 0.99 | 0.99 | 0.00 | 0.00 | 0.00 |
| 239 | 29.5 | 22.253 | 0.99 | 0.98 | 0.99 | 0.98 | 0.00 | 0.00 | 0.00 |
| 279 | 40.3 | 22.289 | 0.98 | 0.98 | 0.98 | 0.98 | 0.00 | 0.00 | 0.00 |
| 319 | 50.2 | 22.315 | 0.98 | 0.98 | 0.98 | 0.98 | 0.00 | 0.00 | 0.00 |
| 358 | 63.7 | 22.325 | 0.98 | 0.97 | 0.98 | 0.98 | 0.00 | 0.00 | 0.00 |
| 398 | 74.0 | 22.341 | 0.97 | 0.97 | 0.98 | 0.97 | 0.00 | 0.00 | 0.00 |
| 438 | 85.8 | 22.452 | 0.97 | 0.97 | 0.98 | 0.97 | 0.00 | 0.00 | 0.00 |
| 478 | 92.0 | 22.397 | 0.97 | 0.96 | 0.97 | 0.97 | 0.00 | 0.00 | 0.00 |
| 518 | 108.9 | 22.511 | 0.96 | 0.96 | 0.96 | 0.96 | 0.00 | 0.00 | 0.00 |
| 557 | 112.5 | 22.475 | 0.96 | 0.96 | 0.97 | 0.96 | 0.00 | 0.00 | 0.00 |
| 597 | 131.3 | 22.477 | 0.95 | 0.95 | 0.96 | 0.95 | 0.00 | 0.00 | 0.00 |
| 637 | 135.4 | 22.586 | 0.95 | 0.95 | 0.96 | 0.95 | 0.00 | 0.00 | 0.00 |
| 677 | 154.0 | 22.499 | 0.95 | 0.94 | 0.95 | 0.95 | 0.00 | 0.00 | 0.00 |
| 716 | 155.7 | 22.585 | 0.94 | 0.93 | 0.95 | 0.94 | 0.00 | 0.00 | 0.00 |
| 756 | 167.6 | 22.559 | 0.95 | 0.93 | 0.94 | 0.94 | 0.00 | 0.01 | 0.00 |
| 796 | 181.6 | 22.695 | 0.94 | 0.94 | 0.94 | 0.94 | 0.00 | 0.00 | 0.00 |
| 836 | 188.9 | 22.590 | 0.94 | 0.93 | 0.95 | 0.94 | 0.00 | 0.01 | 0.00 |
| 876 | 200.5 | 22.734 | 0.94 | 0.92 | 0.94 | 0.93 | 0.00 | 0.01 | 0.00 |
| 915 | 213.8 | 22.810 | 0.93 | 0.93 | 0.93 | 0.93 | 0.00 | 0.01 | 0.01 |
| 955 | 235.3 | 22.839 | 0.92 | 0.91 | 0.93 | 0.92 | 0.00 | 0.01 | 0.00 |
| 995 | 244.1 | 22.853 | 0.92 | 0.91 | 0.92 | 0.92 | 0.00 | 0.01 | 0.01 |
| 1035 | 235.4 | 22.901 | 0.92 | 0.92 | 0.92 | 0.92 | 0.00 | 0.01 | 0.01 |
| 1074 | 276.9 | 22.989 | 0.91 | 0.89 | 0.91 | 0.90 | 0.00 | 0.01 | 0.01 |
| 1114 | 283.3 | 23.069 | 0.90 | 0.89 | 0.91 | 0.90 | 0.00 | 0.01 | 0.01 |
| 1154 | 289.3 | 23.039 | 0.90 | 0.88 | 0.91 | 0.90 | 0.00 | 0.02 | 0.01 |
| 1194 | 295.4 | 23.020 | 0.90 | 0.89 | 0.91 | 0.90 | 0.01 | 0.01 | 0.01 |
| 1234 | 310.6 | 23.052 | 0.89 | 0.87 | 0.90 | 0.89 | 0.00 | 0.02 | 0.01 |
| 1273 | 322.9 | 23.081 | 0.88 | 0.88 | 0.90 | 0.88 | 0.00 | 0.02 | 0.01 |
| 1313 | 362.5 | 23.231 | 0.85 | 0.83 | 0.88 | 0.85 | 0.01 | 0.02 | 0.02 |
| 1353 | 364.8 | 23.205 | 0.86 | 0.84 | 0.88 | 0.86 | 0.01 | 0.02 | 0.01 |
| 1393 | 366.9 | 23.285 | 0.87 | 0.84 | 0.89 | 0.86 | 0.01 | 0.02 | 0.02 |
| 1433 | 381.1 | 23.248 | 0.84 | 0.83 | 0.87 | 0.84 | 0.01 | 0.03 | 0.02 |
| 1472 | 399.8 | 23.420 | 0.84 | 0.81 | 0.87 | 0.83 | 0.01 | 0.03 | 0.03 |
| 1512 | 435.3 | 23.554 | 0.80 | 0.78 | 0.83 | 0.80 | 0.02 | 0.04 | 0.04 |
| 1552 | 426.2 | 23.442 | 0.82 | 0.80 | 0.85 | 0.82 | 0.01 | 0.04 | 0.03 |
| 1592 | 475.4 | 23.669 | 0.78 | 0.75 | 0.81 | 0.78 | 0.03 | 0.06 | 0.04 |
| 1631 | 489.2 | 23.708 | 0.77 | 0.73 | 0.81 | 0.76 | 0.03 | 0.08 | 0.05 |
| 1671 | 461.9 | 23.616 | 0.81 | 0.78 | 0.85 | 0.81 | 0.02 | 0.05 | 0.04 |
| 1711 | 501.4 | 23.836 | 0.78 | 0.75 | 0.82 | 0.78 | 0.03 | 0.11 | 0.05 |
| 1751 | 508.0 | 24.006 | 0.76 | 0.75 | 0.81 | 0.77 | 0.04 | 0.09 | 0.05 |
| 1791 | 560.2 | 24.235 | 0.65 | 0.62 | 0.73 | 0.65 | 0.08 | 0.44 | 0.09 |
| 1830 | 636.4 | 24.884 | 0.38 | 0.38 | 0.53 | 0.41 | 1.04 | 1.34 | 0.74 |
| 1870 | 740.5 | 25.779 | 0.09 | 0.07 | 0.15 | 0.10 | 3.68 | 4.41 | 3.55 |
| 1910 | 782.9 | 26.645 | -0.01 | 0.01 | -0.01 | 0.00 | 9.75 | 10.11 | 9.49 |
| 1950 | 799.5 | 27.021 | 0.02 | 0.00 | 0.01 | 0.01 | 10.58 | 9.89 | 8.12 |
| 1989 | 807.9 | 26.850 | 0.00 | -0.02 | 0.02 | 0.00 | 9.15 | 13.00 | 9.16 |
| 2029 | 791.0 | 26.814 | -0.02 | 0.00 | -0.01 | -0.01 | 14.30 | 11.36 | 10.49 |

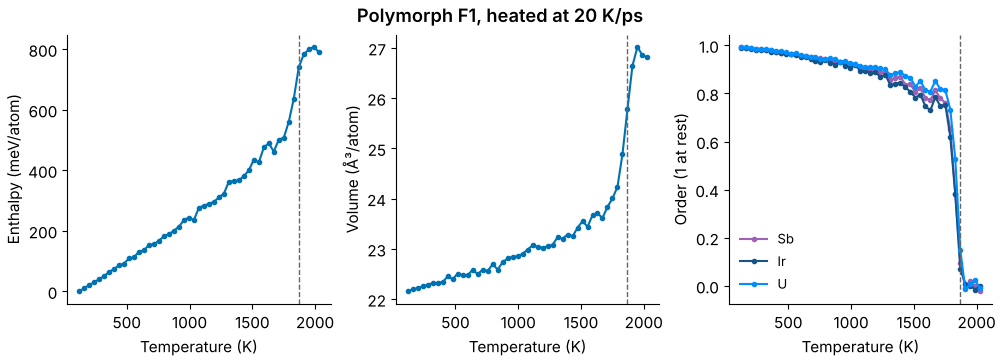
The enthalpy (from the first point), volume and each element's order as polymorph F1 is heated at 20 K/ps in the learned potential PET-OMat. The dashed line, at 1870 K, is where the order's mean over the atoms falls under 0.25 for good.

Heated at 20 K/ps, the crystal lost its order at about 1870 K and flowed from there. A perfect crystal with no surface superheats at this rate, so it would melt below where it flowed.

Another run, with the order's mean over the atoms, and the least move among the elements:

| T (K) | Enthalpy (meV/atom) | V (Å³/atom) | Mean order | Move |
| --- | --- | --- | --- | --- |
| 120 | 0.0 | 22.165 | 0.99 | 0.00 |
| 160 | 11.6 | 22.208 | 0.99 | 0.00 |
| 199 | 23.2 | 22.200 | 0.99 | 0.00 |
| 239 | 35.3 | 22.262 | 0.98 | 0.00 |
| 279 | 41.9 | 22.266 | 0.98 | 0.00 |
| 319 | 49.9 | 22.264 | 0.98 | 0.00 |
| 358 | 59.2 | 22.345 | 0.98 | 0.00 |
| 398 | 72.6 | 22.353 | 0.98 | 0.00 |
| 438 | 87.1 | 22.426 | 0.97 | 0.00 |
| 478 | 91.8 | 22.404 | 0.97 | 0.00 |
| 518 | 106.0 | 22.452 | 0.96 | 0.00 |
| 557 | 116.4 | 22.479 | 0.96 | 0.00 |
| 597 | 130.1 | 22.522 | 0.96 | 0.00 |
| 637 | 142.0 | 22.560 | 0.95 | 0.00 |
| 677 | 158.3 | 22.596 | 0.95 | 0.00 |
| 716 | 155.6 | 22.631 | 0.94 | 0.00 |
| 756 | 178.2 | 22.669 | 0.94 | 0.00 |
| 796 | 179.4 | 22.642 | 0.94 | 0.00 |
| 836 | 191.7 | 22.740 | 0.94 | 0.00 |
| 876 | 199.5 | 22.680 | 0.93 | 0.00 |
| 915 | 232.4 | 22.810 | 0.91 | 0.00 |
| 955 | 234.8 | 22.867 | 0.91 | 0.00 |
| 995 | 247.6 | 22.960 | 0.92 | 0.00 |
| 1035 | 262.2 | 22.945 | 0.91 | 0.00 |
| 1074 | 256.4 | 22.946 | 0.91 | 0.00 |
| 1114 | 279.6 | 22.932 | 0.90 | 0.00 |
| 1154 | 284.9 | 22.995 | 0.90 | 0.00 |
| 1194 | 304.7 | 23.055 | 0.89 | 0.00 |
| 1234 | 340.8 | 23.136 | 0.87 | 0.01 |
| 1273 | 325.2 | 23.160 | 0.87 | 0.00 |
| 1313 | 335.6 | 23.175 | 0.87 | 0.01 |
| 1353 | 344.5 | 23.228 | 0.87 | 0.01 |
| 1393 | 392.6 | 23.349 | 0.83 | 0.02 |
| 1433 | 403.3 | 23.384 | 0.84 | 0.01 |
| 1472 | 392.1 | 23.220 | 0.84 | 0.02 |
| 1512 | 388.7 | 23.340 | 0.84 | 0.01 |
| 1552 | 431.3 | 23.474 | 0.81 | 0.02 |
| 1592 | 431.8 | 23.359 | 0.81 | 0.01 |
| 1631 | 456.9 | 23.446 | 0.80 | 0.02 |
| 1671 | 466.3 | 23.736 | 0.80 | 0.02 |
| 1711 | 523.8 | 24.009 | 0.72 | 0.05 |
| 1751 | 537.7 | 23.896 | 0.72 | 0.04 |
| 1791 | 606.6 | 24.533 | 0.62 | 0.12 |
| 1830 | 697.1 | 25.102 | 0.23 | 1.10 |
| 1870 | 720.7 | 25.919 | 0.04 | 4.45 |
| 1910 | 744.9 | 26.116 | 0.02 | 6.54 |
| 1950 | 765.3 | 26.917 | 0.02 | 7.82 |
| 1989 | 798.7 | 26.959 | 0.02 | 8.95 |
| 2029 | 808.1 | 27.238 | -0.01 | 6.18 |

Another run, with the order's mean over the atoms, and the least move among the elements:

| T (K) | Enthalpy (meV/atom) | V (Å³/atom) | Mean order | Move |
| --- | --- | --- | --- | --- |
| 120 | 0.0 | 22.174 | 0.99 | 0.00 |
| 160 | 10.2 | 22.183 | 0.99 | 0.00 |
| 199 | 22.2 | 22.234 | 0.99 | 0.00 |
| 239 | 33.4 | 22.216 | 0.98 | 0.00 |
| 279 | 42.2 | 22.304 | 0.98 | 0.00 |
| 319 | 54.3 | 22.315 | 0.98 | 0.00 |
| 358 | 64.6 | 22.358 | 0.98 | 0.00 |
| 398 | 76.1 | 22.360 | 0.97 | 0.00 |
| 438 | 82.3 | 22.376 | 0.97 | 0.00 |
| 478 | 92.8 | 22.420 | 0.97 | 0.00 |
| 518 | 101.6 | 22.423 | 0.96 | 0.00 |
| 557 | 114.6 | 22.530 | 0.96 | 0.00 |
| 597 | 129.9 | 22.584 | 0.96 | 0.00 |
| 637 | 142.4 | 22.531 | 0.95 | 0.00 |
| 677 | 151.1 | 22.587 | 0.95 | 0.00 |
| 716 | 163.3 | 22.578 | 0.94 | 0.00 |
| 756 | 177.9 | 22.747 | 0.94 | 0.00 |
| 796 | 191.8 | 22.720 | 0.94 | 0.00 |
| 836 | 197.2 | 22.795 | 0.94 | 0.00 |
| 876 | 203.2 | 22.782 | 0.93 | 0.00 |
| 915 | 215.7 | 22.695 | 0.93 | 0.00 |
| 955 | 224.8 | 22.827 | 0.92 | 0.00 |
| 995 | 243.3 | 22.833 | 0.92 | 0.00 |
| 1035 | 250.5 | 23.014 | 0.92 | 0.00 |
| 1074 | 274.8 | 22.988 | 0.91 | 0.00 |
| 1114 | 281.7 | 22.971 | 0.90 | 0.00 |
| 1154 | 284.6 | 22.966 | 0.90 | 0.00 |
| 1194 | 305.6 | 23.028 | 0.89 | 0.00 |
| 1234 | 310.5 | 23.042 | 0.89 | 0.01 |
| 1273 | 325.9 | 23.064 | 0.88 | 0.01 |
| 1313 | 337.3 | 23.139 | 0.87 | 0.01 |
| 1353 | 350.3 | 23.253 | 0.87 | 0.01 |
| 1393 | 382.2 | 23.375 | 0.85 | 0.01 |
| 1433 | 398.1 | 23.417 | 0.85 | 0.01 |
| 1472 | 410.4 | 23.404 | 0.84 | 0.01 |
| 1512 | 402.8 | 23.441 | 0.84 | 0.02 |
| 1552 | 422.7 | 23.574 | 0.83 | 0.02 |
| 1592 | 429.1 | 23.514 | 0.81 | 0.02 |
| 1631 | 432.6 | 23.401 | 0.82 | 0.03 |
| 1671 | 445.0 | 23.430 | 0.81 | 0.02 |
| 1711 | 477.7 | 23.490 | 0.79 | 0.03 |
| 1751 | 488.4 | 23.729 | 0.78 | 0.05 |
| 1791 | 567.8 | 24.058 | 0.69 | 0.06 |
| 1830 | 612.4 | 24.320 | 0.60 | 0.14 |
| 1870 | 671.3 | 25.247 | 0.32 | 0.79 |
| 1910 | 758.0 | 26.195 | 0.06 | 3.20 |
| 1950 | 774.8 | 27.004 | -0.01 | 7.09 |
| 1989 | 792.0 | 26.954 | -0.01 | 7.64 |
| 2029 | 836.5 | 27.397 | 0.01 | 10.79 |
| 2069 | 834.7 | 27.781 | 0.00 | 12.83 |

Read in the same way, the runs give:

| Run | Order lost (K) | Flows (K) |
| --- | --- | --- |
| 1 | 1870 | 1870 |
| 2 | 1830 | 1870 |
| 3 | 1910 | 1910 |

Over 3 independent heating runs the order was lost at 1870 ± 23 K. That error is the runs' scatter, and leaves out the potential's own. It is the standard error of the mean, or half the step between rows if that is larger.

## The crystal beside its own melt

A second copy of the box was melted, and cooled to 1310 K. That melt and the crystal were each followed there for 4 ps at zero pressure. The enthalpy is from the crystal at rest. Errors are from five blocks, and are doubled, since blocks so short are correlated.

|  | Enthalpy (meV/atom) | V (Å³/atom) |
| --- | --- | --- |
| Crystal | 374.0 ± 8.9 | 23.169 ± 0.090 |
| Melt | 609.4 ± 7.6 | 25.846 ± 0.243 |

So the heat of melting at that temperature is 609.4 − 374.0 = 235 ± 12 meV per atom, and the volume changes by 25.846/23.169 − 1 = 12%. A melt that is thick at that temperature may not have had time to settle, which those errors leave out.

A surface takes away the barrier to melting, so such a melt was stacked on a slab of the crystal 32.5 Å thick, cut across the c axis where that leaves the least dipole. That gave 576 atoms, 51.4 Å long, with two interfaces of 274 Å². Copies settled for 2 ps at each temperature and then ran for 20 ps at zero pressure. Melting takes up heat and freezing gives it out, so the enthalpy shows which side grows. The table has it in meV per atom, from the mean of each run's first three values.

| Time (ps) | 1050 K | 1180 K | 1310 K | 1440 K | 1570 K | 1700 K |
| --- | --- | --- | --- | --- | --- | --- |
| 0.5 | 3.6 | -0.2 | 0.0 | -11.5 | -0.2 | -21.4 |
| 1.5 | -4.2 | -2.8 | -4.7 | 11.1 | -3.6 | 7.2 |
| 2.5 | 0.5 | 3.0 | 4.7 | 0.4 | 3.9 | 14.3 |
| 3.5 | 0.3 | -13.3 | 13.4 | 15.4 | -4.8 | 9.9 |
| 4.5 | -2.3 | -4.7 | 5.9 | 17.6 | 14.2 | 33.6 |
| 5.5 | -0.9 | -0.8 | 7.6 | 21.4 | 16.1 | 33.2 |
| 6.5 | 0.1 | -2.7 | -9.9 | 15.7 | 21.0 | 50.2 |
| 7.5 | 3.5 | 1.5 | -9.6 | 20.3 | 29.6 | 42.8 |
| 8.5 | 7.1 | 6.2 | -12.3 | 37.4 | 30.9 | 46.9 |
| 9.5 | -3.9 | 8.7 | -14.7 | 28.8 | 38.8 | 48.6 |
| 10.5 | 2.0 | 1.8 | -10.7 | 32.3 | 37.6 | 57.2 |
| 11.5 | -7.3 | 2.0 | -12.3 | 31.6 | 38.6 | 57.7 |
| 12.5 | -3.6 | 0.5 | -4.9 | 47.0 | 44.4 | 71.4 |
| 13.5 | -2.6 | 4.8 | -2.3 | 47.9 | 60.0 | 79.1 |
| 14.5 | -6.7 | 5.7 | 6.6 | 41.5 | 59.2 | 83.1 |
| 15.5 | -16.3 | 8.3 | 7.8 | 43.7 | 73.8 | 72.7 |
| 16.5 | -11.7 | 0.4 | 3.1 | 25.7 | 74.0 | 67.0 |
| 17.5 | -22.4 | -7.5 | -1.4 | 33.9 | 88.4 | 77.6 |
| 18.5 | -10.2 | 1.6 | -10.8 | 57.4 | 96.1 | 87.2 |
| 19.5 | -0.5 | 5.5 | -1.7 | 51.0 | 82.9 | 83.9 |

The mean of the last three values, over the heat of melting of 235 meV per atom, is the run's rise, which is about the share of the box that melted between those times. It misses what melted sooner, so it can be small in a hot run whose slab has gone. Its error is from the scatter between successive values, taken 1.6 times since they are correlated. The table also gives the share of each element's atoms in the slab that ended within 1.5 Å of where they began, and the share of the melt's atoms within 0.7 Å of the crystal's lattice, carried on beyond its faces, at the start and at the end. A run melts if its rise is over 6% and over twice its error. If instead no element kept 30% of its places, its slab counts as gone, by melting while it settled, provided that a colder run melted. Otherwise it has only left its places, as sliding would do too. It grows if half the melt ends on the lattice, or if the enthalpy fell by 6% and the share on the lattice rose by 10 points, since a cold melt also gives out heat by relaxing.

| T (K) | Rise (%) | Sb kept (%) | Ir kept (%) | U kept (%) | Melt on the lattice (%) | Verdict |
| --- | --- | --- | --- | --- | --- | --- |
| 1050 | -5 ± 3 | 95 | 98 | 95 | 8 to 5 | steady |
| 1180 | 0 ± 2 | 89 | 94 | 95 | 3 to 6 | steady |
| 1310 | -2 ± 3 | 87 | 92 | 91 | 5 to 6 | steady |
| 1440 | 20 ± 4 | 72 | 71 | 73 | 4 to 5 | melts |
| 1570 | 38 ± 3 | 37 | 34 | 44 | 3 to 1 | melts |
| 1700 | 35 ± 4 | 3 | 4 | 5 | 3 to 3 | melts |

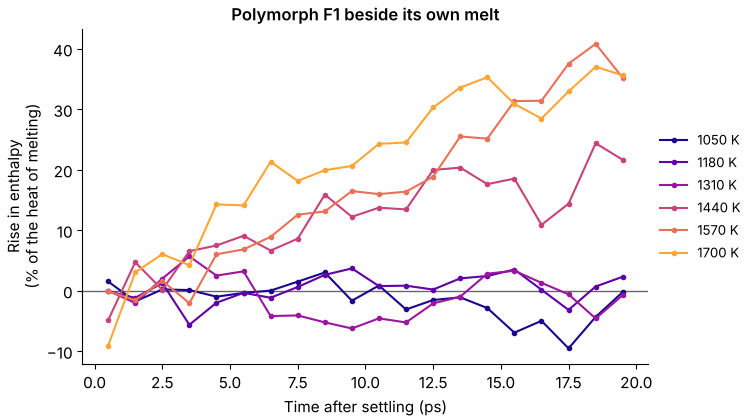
The enthalpy of a box of polymorph F1 and its melt against time, at 6 temperatures, from each run's start and as a share of the heat of melting. A rising line is melting, and a falling one is growth or a relaxing melt. A level line is a slab that neither melts nor grows, or one that has already gone.

Beside its own melt it melted from 1440 K, and at 1310 K did not clearly melt in 20 ps. It was never seen to grow, so the melting point may be well below 1440 K, and below runs in which the slab stood. A complex crystal grows far more slowly than it melts, and a slab this thin can melt a little below the bulk. This is melting to a liquid of the same composition, and a real sample may first split into other compounds, which takes longer than any of these runs.

## Runs at fixed temperatures

Independent runs began from the crystal at rest. Each settled for 5 ps and was measured for 10 ps at zero pressure, and then ran for 10 ps in its mean cell with a weak thermostat, so that the vibrations are undisturbed. The temperatures were chosen from the runs above. The enthalpy is measured from the crystal at rest, and errors are from five blocks, taken 1.5 times since blocks so short are correlated.

| T set (K) | T found (K) | Enthalpy (meV/atom) | V (Å³/atom) | a (Å) | b (Å) | c (Å) | α (°) | β (°) | γ (°) |
| --- | --- | --- | --- | --- | --- | --- | --- | --- | --- |
| 300 | 307 | 80.6 ± 1.7 | 22.304 ± 0.022 | 7.301 ± 0.010 | 9.199 ± 0.010 | 9.206 ± 0.014 | 59.97 ± 0.07 | 90.00 ± 0.07 | 90.16 ± 0.09 |
| 550 | 539 | 143.2 ± 3.8 | 22.470 ± 0.031 | 7.325 ± 0.006 | 9.210 ± 0.010 | 9.227 ± 0.007 | 60.04 ± 0.09 | 89.99 ± 0.10 | 89.85 ± 0.16 |
| 800 | 814 | 221.7 ± 5.3 | 22.710 ± 0.046 | 7.328 ± 0.017 | 9.258 ± 0.010 | 9.277 ± 0.014 | 60.01 ± 0.12 | 89.89 ± 0.24 | 89.90 ± 0.17 |
| 1075 | 1116 | 312.1 ± 6.7 | 22.947 ± 0.039 | 7.356 ± 0.018 | 9.286 ± 0.022 | 9.307 ± 0.012 | 60.04 ± 0.11 | 90.00 ± 0.23 | 90.04 ± 0.16 |
| 1325 | 1322 | 383.9 ± 7.6 | 23.244 ± 0.026 | 7.352 ± 0.025 | 9.382 ± 0.038 | 9.359 ± 0.021 | 59.82 ± 0.16 | 90.05 ± 0.18 | 89.93 ± 0.23 |

A run that is still changing shows a drift. These are successive tenths of each measured stretch, as the enthalpy in meV per atom and V in Å³ per atom.

| Tenth | 300 K | 550 K | 800 K | 1075 K | 1325 K |
| --- | --- | --- | --- | --- | --- |
| 1 | 84.5, 22.328 | 139.0, 22.423 | 225.3, 22.733 | 323.3, 22.891 | 420.0, 23.368 |
| 2 | 81.9, 22.287 | 132.7, 22.497 | 218.5, 22.678 | 304.9, 22.965 | 375.4, 23.248 |
| 3 | 82.3, 22.339 | 133.6, 22.391 | 212.1, 22.635 | 295.8, 22.856 | 374.4, 23.212 |
| 4 | 84.1, 22.362 | 144.1, 22.432 | 207.8, 22.620 | 295.0, 22.930 | 358.2, 23.178 |
| 5 | 81.0, 22.320 | 147.4, 22.486 | 223.4, 22.697 | 302.4, 23.055 | 373.9, 23.192 |
| 6 | 78.9, 22.292 | 145.9, 22.556 | 233.0, 22.753 | 325.2, 23.049 | 394.8, 23.237 |
| 7 | 77.0, 22.246 | 150.2, 22.430 | 224.5, 22.752 | 310.6, 22.940 | 391.4, 23.217 |
| 8 | 78.6, 22.254 | 150.9, 22.486 | 232.0, 22.848 | 319.5, 22.878 | 377.5, 23.314 |
| 9 | 79.7, 22.327 | 146.2, 22.534 | 224.7, 22.765 | 320.2, 23.009 | 384.1, 23.215 |
| 10 | 78.1, 22.304 | 140.8, 22.468 | 215.9, 22.655 | 320.5, 22.868 | 388.7, 23.239 |

Straight lines were put through the runs at 300, 550, 800, 1075 and 1325 K. They take the two coldest runs, and further ones for as long as the framework stands, no element diffuses and the relaxed frame stays within 3 meV per atom of the coldest's (below). A line's slope is Σ (T − T̄) y / Σ (T − T̄)², where T is the temperature found and Σ (T − T̄)² = 681785 K². With y = ln V, the volume's expansion is 26.969/681785 = 40 ± 3 × 10⁻⁶/K. The same for a, b and c gives 7 ± 3, 18 ± 4 and 16 ± 2 × 10⁻⁶/K. With y the enthalpy in meV, the heat capacity is 202671/681785 = 0.2973 meV/K per atom, or 3.45 ± 0.08 k. The errors are from the blocks' errors, or from the points' scatter about the line where that is larger. These are means over that range with classical nuclei, and a classical harmonic crystal has exactly 3 k.

## Whether it survives

The last frame of each run was relaxed at 0 K, cell and all. A crystal that only vibrated returns to its starting energy, one that gathered defects ends above it, and an end below it is a lower structure or distortion that this box can hold. The framework counts as standing if the order's mean over the atoms is over 0.2 and some element's is over 0.3.

| T (K) | Sb order | Ir order | U order | Mean order | Relaxed energy (meV/atom) | Relaxed V (Å³/atom) | Atoms off their sites |
| --- | --- | --- | --- | --- | --- | --- | --- |
| 300 | 0.98 | 0.98 | 0.98 | 0.98 | 0.0 | 22.094 | 0 |
| 550 | 0.96 | 0.96 | 0.97 | 0.96 | 0.0 | 22.093 | 0 |
| 800 | 0.94 | 0.93 | 0.95 | 0.94 | 0.0 | 22.093 | 0 |
| 1075 | 0.91 | 0.90 | 0.91 | 0.90 | 0.0 | 22.094 | 0 |
| 1325 | 0.87 | 0.86 | 0.89 | 0.87 | 0.0 | 22.094 | 0 |

The framework stood for 25 ps at 300, 550, 800, 1075 and 1325 K. Relaxed at 0 K, the last frame from 300, 550, 800, 1075 and 1325 K returned to the starting structure. No element's own diffusion was resolved while the framework stood.

## Thermal motion

The atoms' paths were followed over the last 20 ps of each run.

The mean squared displacement of Sb, in Å²:

| Time (ps) | 300 K | 550 K | 800 K | 1075 K | 1325 K |
| --- | --- | --- | --- | --- | --- |
| 0.05 | 0.014 | 0.024 | 0.036 | 0.051 | 0.062 |
| 0.10 | 0.034 | 0.058 | 0.092 | 0.133 | 0.165 |
| 0.15 | 0.038 | 0.065 | 0.109 | 0.167 | 0.216 |
| 0.20 | 0.040 | 0.067 | 0.113 | 0.177 | 0.232 |
| 0.31 | 0.047 | 0.079 | 0.137 | 0.218 | 0.287 |
| 0.51 | 0.037 | 0.061 | 0.107 | 0.184 | 0.256 |
| 0.82 | 0.029 | 0.053 | 0.098 | 0.169 | 0.229 |
| 1.27 | 0.037 | 0.061 | 0.105 | 0.163 | 0.226 |
| 1.99 | 0.035 | 0.061 | 0.097 | 0.163 | 0.230 |
| 3.01 | 0.036 | 0.056 | 0.096 | 0.178 | 0.236 |
| 3.98 | 0.038 | 0.058 | 0.098 | 0.168 | 0.233 |
| 5.00 | 0.037 | 0.058 | 0.100 | 0.165 | 0.235 |
| 6.02 | 0.036 | 0.057 | 0.103 | 0.167 | 0.243 |
| 6.99 | 0.033 | 0.061 | 0.100 | 0.170 | 0.234 |
| 8.01 | 0.034 | 0.059 | 0.105 | 0.172 | 0.229 |

The mean squared displacement of Ir, in Å²:

| Time (ps) | 300 K | 550 K | 800 K | 1075 K | 1325 K |
| --- | --- | --- | --- | --- | --- |
| 0.05 | 0.010 | 0.016 | 0.025 | 0.034 | 0.041 |
| 0.10 | 0.029 | 0.049 | 0.077 | 0.106 | 0.128 |
| 0.15 | 0.045 | 0.077 | 0.123 | 0.173 | 0.212 |
| 0.20 | 0.057 | 0.095 | 0.156 | 0.221 | 0.276 |
| 0.31 | 0.065 | 0.106 | 0.184 | 0.267 | 0.343 |
| 0.51 | 0.050 | 0.083 | 0.160 | 0.257 | 0.348 |
| 0.82 | 0.034 | 0.062 | 0.113 | 0.204 | 0.294 |
| 1.27 | 0.054 | 0.084 | 0.146 | 0.224 | 0.302 |
| 1.99 | 0.048 | 0.079 | 0.129 | 0.213 | 0.299 |
| 3.01 | 0.048 | 0.073 | 0.129 | 0.224 | 0.304 |
| 3.98 | 0.050 | 0.078 | 0.130 | 0.231 | 0.311 |
| 5.00 | 0.046 | 0.078 | 0.133 | 0.221 | 0.304 |
| 6.02 | 0.045 | 0.080 | 0.138 | 0.214 | 0.318 |
| 6.99 | 0.044 | 0.081 | 0.142 | 0.230 | 0.308 |
| 8.01 | 0.048 | 0.073 | 0.135 | 0.224 | 0.300 |

The mean squared displacement of U, in Å²:

| Time (ps) | 300 K | 550 K | 800 K | 1075 K | 1325 K |
| --- | --- | --- | --- | --- | --- |
| 0.05 | 0.008 | 0.014 | 0.021 | 0.029 | 0.035 |
| 0.10 | 0.026 | 0.048 | 0.072 | 0.102 | 0.123 |
| 0.15 | 0.048 | 0.088 | 0.133 | 0.189 | 0.229 |
| 0.20 | 0.065 | 0.120 | 0.183 | 0.266 | 0.325 |
| 0.31 | 0.073 | 0.136 | 0.220 | 0.344 | 0.432 |
| 0.51 | 0.046 | 0.086 | 0.160 | 0.291 | 0.389 |
| 0.82 | 0.038 | 0.074 | 0.128 | 0.230 | 0.310 |
| 1.27 | 0.052 | 0.099 | 0.162 | 0.253 | 0.330 |
| 1.99 | 0.048 | 0.089 | 0.136 | 0.242 | 0.330 |
| 3.01 | 0.047 | 0.087 | 0.141 | 0.253 | 0.331 |
| 3.98 | 0.046 | 0.088 | 0.144 | 0.261 | 0.330 |
| 5.00 | 0.051 | 0.094 | 0.138 | 0.257 | 0.329 |
| 6.02 | 0.050 | 0.091 | 0.148 | 0.255 | 0.356 |
| 6.99 | 0.043 | 0.095 | 0.146 | 0.253 | 0.330 |
| 8.01 | 0.046 | 0.085 | 0.147 | 0.253 | 0.327 |

The column U has the variance of an atom's position along one direction, for the atoms that kept to one site, with their mean position over each picosecond within 1 Å of it, and B = 8π²U is the thermal factor that diffraction would measure. Their errors are from the scatter among copies of one site, and from how far the run was off its temperature, and are doubled, since the copies don't move independently. The counts and the furthest move compare an atom's mean position in the last picosecond with that in the first, so they leave out vibration and fast turning. D is a sixth of the slope of the mean squared displacement, between a tenth and four tenths of the run. It is resolved if it's over three times its error, from resampling the atoms, and ten atoms went beyond 2 Å, or if it's over twice its error and five went beyond 6 Å. The element then diffuses if two went beyond 6 Å, and otherwise D is an upper limit. Short of that, it changes place if any atom went beyond 2 Å, and strays if over a quarter of its atoms didn't keep to one site. Otherwise it vibrates, off its site if half its atoms ended over 0.5 Å from any.

| T (K) | Element | Atoms | Kept one site | Median from a site (Å) | U (Å²) | B (Å²) | Over 2 Å | Over 6 Å | Furthest (Å) | D (cm²/s) | Verdict |
| --- | --- | --- | --- | --- | --- | --- | --- | --- | --- | --- | --- |
| 300 | Sb | 96 | 96 | 0.01 | 0.0056 ± 0.0003 | 0.44 ± 0.02 | 0 | 0 | 0.0 | not resolved | vibrates |
| 300 | Ir | 64 | 64 | 0.02 | 0.0075 ± 0.0004 | 0.59 ± 0.03 | 0 | 0 | 0.1 | not resolved | vibrates |
| 300 | U | 32 | 32 | 0.02 | 0.0077 ± 0.0004 | 0.61 ± 0.03 | 0 | 0 | 0.1 | not resolved | vibrates |
| 550 | Sb | 96 | 96 | 0.02 | 0.0096 ± 0.0004 | 0.76 ± 0.03 | 0 | 0 | 0.1 | not resolved | vibrates |
| 550 | Ir | 64 | 64 | 0.03 | 0.0127 ± 0.0006 | 1.00 ± 0.05 | 0 | 0 | 0.1 | not resolved | vibrates |
| 550 | U | 32 | 32 | 0.04 | 0.0147 ± 0.0009 | 1.16 ± 0.07 | 0 | 0 | 0.1 | not resolved | vibrates |
| 800 | Sb | 96 | 96 | 0.03 | 0.0167 ± 0.0006 | 1.32 ± 0.05 | 0 | 0 | 0.1 | not resolved | vibrates |
| 800 | Ir | 64 | 64 | 0.04 | 0.0227 ± 0.0011 | 1.79 ± 0.08 | 0 | 0 | 0.3 | not resolved | vibrates |
| 800 | U | 32 | 32 | 0.06 | 0.0247 ± 0.0012 | 1.95 ± 0.10 | 0 | 0 | 0.2 | not resolved | vibrates |
| 1075 | Sb | 96 | 96 | 0.06 | 0.0279 ± 0.0023 | 2.20 ± 0.18 | 0 | 0 | 0.3 | not resolved | vibrates |
| 1075 | Ir | 64 | 64 | 0.08 | 0.0364 ± 0.0032 | 2.88 ± 0.25 | 0 | 0 | 0.5 | not resolved | vibrates |
| 1075 | U | 32 | 32 | 0.10 | 0.0416 ± 0.0037 | 3.28 ± 0.30 | 0 | 0 | 0.3 | not resolved | vibrates |
| 1325 | Sb | 96 | 96 | 0.08 | 0.0387 ± 0.0009 | 3.06 ± 0.07 | 0 | 0 | 0.4 | not resolved | vibrates |
| 1325 | Ir | 64 | 64 | 0.10 | 0.0501 ± 0.0023 | 3.96 ± 0.18 | 0 | 0 | 0.7 | not resolved | vibrates |
| 1325 | U | 32 | 32 | 0.12 | 0.0553 ± 0.0020 | 4.36 ± 0.16 | 0 | 0 | 0.4 | not resolved | vibrates |

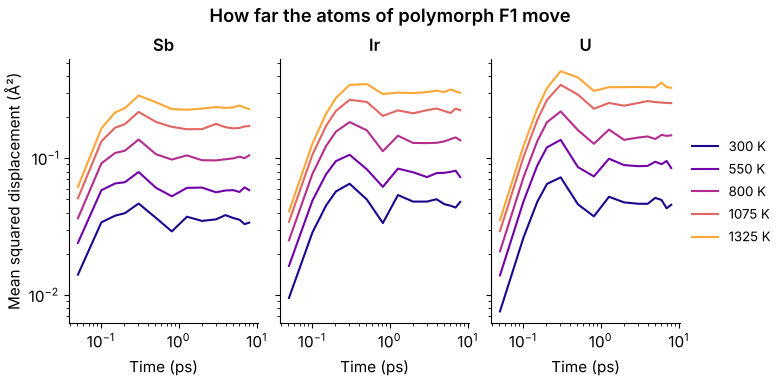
Each element's mean squared displacement against time in polymorph F1, with no defects put in. A level line is bounded motion, such as vibration or a group's turning, and one that keeps rising is hopping, diffusion or the sliding of layers or chains.

## Radial distributions

g(r) is the density of one element's atoms at a distance r from another's, over their mean density. It was gathered in the mean cell in steps of 0.05 Å, and is printed in steps of 0.1 Å from the first that isn't empty.

At 300 K:

| r (Å) | Sb–Sb | Sb–Ir | Sb–U | Ir–Ir | Ir–U | U–U |
| --- | --- | --- | --- | --- | --- | --- |
| 2.45 | 0 | 0.02 | 0 | 0 | 0 | 0 |
| 2.55 | 0 | 2.82 | 0 | 0 | 0.03 | 0 |
| 2.65 | 0 | 11.17 | 0 | 0 | 0.46 | 0 |
| 2.75 | 0.12 | 6.69 | 0 | 0 | 2.42 | 0 |
| 2.85 | 1.18 | 1.39 | 0 | 0 | 5.67 | 0 |
| 2.95 | 1.91 | 0.12 | 0 | 0 | 7.69 | 0 |
| 3.05 | 0.78 | 0 | 0.16 | 0 | 6.08 | 0 |
| 3.15 | 0.10 | 0 | 1.44 | 0 | 3.13 | 0 |
| 3.25 | 0.18 | 0 | 3.84 | 0 | 1.13 | 0 |
| 3.35 | 0.93 | 0 | 4.52 | 0 | 0.51 | 0.21 |
| 3.45 | 2.32 | 0 | 4.35 | 0 | 0.47 | 0.85 |
| 3.55 | 3.83 | 0 | 3.45 | 0 | 1.00 | 1.71 |
| 3.65 | 3.04 | 0.01 | 2.55 | 0.02 | 1.17 | 2.50 |
| 3.75 | 1.70 | 0.09 | 2.70 | 0.04 | 0.87 | 1.98 |
| 3.85 | 2.27 | 0.37 | 2.14 | 0.16 | 0.38 | 0.63 |
| 3.95 | 2.95 | 0.86 | 0.72 | 0.54 | 0.07 | 0.12 |
| 4.05 | 2.17 | 1.36 | 0.14 | 1.11 | 0 | 0.02 |
| 4.15 | 0.80 | 1.56 | 0.01 | 1.58 | 0 | 0 |
| 4.25 | 0.14 | 2.29 | 0 | 2.58 | 0 | 0 |
| 4.35 | 0 | 2.32 | 0.06 | 3.76 | 0 | 0 |
| 4.45 | 0 | 1.74 | 0.29 | 3.60 | 0 | 0 |
| 4.55 | 0 | 0.86 | 1.06 | 4.97 | 0 | 0 |
| 4.65 | 0 | 0.23 | 1.55 | 5.93 | 0 | 0 |
| 4.75 | 0 | 0.03 | 1.19 | 2.93 | 0 | 0 |
| 4.85 | 0.01 | 0.06 | 0.59 | 1.11 | 0 | 0 |
| 4.95 | 0.03 | 0.28 | 0.12 | 0.76 | 0 | 0 |
| 5.05 | 0.33 | 0.98 | 0.02 | 0.81 | 0.03 | 0 |
| 5.15 | 1.14 | 1.43 | 0.16 | 0.57 | 0.30 | 0 |
| 5.25 | 1.88 | 0.98 | 0.73 | 0.31 | 0.96 | 0.05 |
| 5.35 | 1.29 | 0.42 | 1.69 | 0.17 | 1.12 | 0.40 |
| 5.45 | 0.41 | 0.44 | 2.29 | 0.04 | 0.98 | 2.39 |
| 5.55 | 0.04 | 0.53 | 1.61 | 0.04 | 1.73 | 6.28 |
| 5.65 | 0.03 | 0.50 | 0.93 | 0.03 | 2.25 | 6.68 |
| 5.75 | 0.27 | 0.51 | 1.27 | 0.15 | 2.86 | 3.48 |
| 5.85 | 1.20 | 0.79 | 1.96 | 0.29 | 4.35 | 0.90 |
| 5.95 | 2.59 | 1.11 | 1.77 | 0.52 | 4.02 | 0.07 |

At 550 K:

| r (Å) | Sb–Sb | Sb–Ir | Sb–U | Ir–Ir | Ir–U | U–U |
| --- | --- | --- | --- | --- | --- | --- |
| 2.45 | 0 | 0.18 | 0 | 0 | 0.02 | 0 |
| 2.55 | 0 | 3.51 | 0 | 0 | 0.19 | 0 |
| 2.65 | 0.02 | 9.15 | 0 | 0 | 1.15 | 0 |
| 2.75 | 0.21 | 6.92 | 0 | 0 | 3.25 | 0 |
| 2.85 | 1.07 | 2.01 | 0 | 0 | 5.35 | 0 |
| 2.95 | 1.59 | 0.37 | 0.04 | 0 | 6.02 | 0 |
| 3.05 | 0.84 | 0.08 | 0.41 | 0 | 4.98 | 0 |
| 3.15 | 0.36 | 0.01 | 1.74 | 0 | 3.21 | 0 |
| 3.25 | 0.32 | 0 | 3.42 | 0 | 1.86 | 0.03 |
| 3.35 | 1.07 | 0 | 4.07 | 0 | 0.99 | 0.31 |
| 3.45 | 2.28 | 0 | 4.25 | 0.01 | 0.78 | 1.01 |
| 3.55 | 3.22 | 0.01 | 3.50 | 0.02 | 0.93 | 1.74 |
| 3.65 | 2.91 | 0.06 | 2.66 | 0.04 | 0.88 | 1.77 |
| 3.75 | 2.15 | 0.17 | 2.46 | 0.09 | 0.78 | 1.65 |
| 3.85 | 2.31 | 0.42 | 1.95 | 0.30 | 0.44 | 0.91 |
| 3.95 | 2.58 | 0.78 | 1.10 | 0.62 | 0.23 | 0.48 |
| 4.05 | 2.05 | 1.16 | 0.34 | 0.97 | 0.09 | 0.11 |
| 4.15 | 1.07 | 1.75 | 0.12 | 1.54 | 0.03 | 0 |
| 4.25 | 0.36 | 2.14 | 0.07 | 2.41 | 0 | 0 |
| 4.35 | 0.06 | 2.08 | 0.18 | 3.16 | 0 | 0 |
| 4.45 | 0.01 | 1.66 | 0.45 | 3.98 | 0 | 0 |
| 4.55 | 0 | 0.95 | 0.87 | 4.99 | 0 | 0 |
| 4.65 | 0 | 0.41 | 1.16 | 5.01 | 0 | 0 |
| 4.75 | 0 | 0.16 | 1.08 | 3.41 | 0 | 0 |
| 4.85 | 0.01 | 0.17 | 0.67 | 1.68 | 0 | 0 |
| 4.95 | 0.08 | 0.36 | 0.33 | 0.93 | 0.03 | 0 |
| 5.05 | 0.38 | 0.81 | 0.17 | 0.71 | 0.10 | 0 |
| 5.15 | 1.01 | 1.13 | 0.31 | 0.46 | 0.35 | 0.03 |
| 5.25 | 1.54 | 1.04 | 0.87 | 0.36 | 0.78 | 0.21 |
| 5.35 | 1.33 | 0.66 | 1.38 | 0.26 | 1.07 | 1.18 |
| 5.45 | 0.61 | 0.47 | 1.82 | 0.13 | 1.19 | 2.65 |
| 5.55 | 0.17 | 0.48 | 1.63 | 0.08 | 1.67 | 4.79 |
| 5.65 | 0.12 | 0.53 | 1.29 | 0.10 | 2.29 | 5.31 |
| 5.75 | 0.44 | 0.59 | 1.38 | 0.18 | 3.07 | 3.49 |
| 5.85 | 1.21 | 0.76 | 1.66 | 0.25 | 3.50 | 1.82 |
| 5.95 | 2.24 | 1.07 | 1.52 | 0.39 | 3.36 | 0.62 |

At 800 K:

| r (Å) | Sb–Sb | Sb–Ir | Sb–U | Ir–Ir | Ir–U | U–U |
| --- | --- | --- | --- | --- | --- | --- |
| 2.35 | 0 | 0 | 0 | 0 | 0.01 | 0 |
| 2.45 | 0 | 0.51 | 0 | 0 | 0.08 | 0 |
| 2.55 | 0 | 3.79 | 0 | 0 | 0.59 | 0 |
| 2.65 | 0.03 | 7.83 | 0 | 0 | 1.89 | 0 |
| 2.75 | 0.26 | 6.32 | 0 | 0 | 3.68 | 0 |
| 2.85 | 0.95 | 2.68 | 0.01 | 0 | 4.72 | 0 |
| 2.95 | 1.32 | 0.87 | 0.15 | 0 | 4.81 | 0 |
| 3.05 | 0.95 | 0.22 | 0.72 | 0 | 4.02 | 0.03 |
| 3.15 | 0.56 | 0.07 | 1.77 | 0 | 3.19 | 0.08 |
| 3.25 | 0.61 | 0.01 | 2.94 | 0 | 2.14 | 0.23 |
| 3.35 | 1.29 | 0 | 3.88 | 0.01 | 1.54 | 0.63 |
| 3.45 | 2.08 | 0.02 | 3.84 | 0.02 | 1.18 | 0.80 |
| 3.55 | 2.54 | 0.06 | 3.47 | 0.05 | 1.04 | 1.46 |
| 3.65 | 2.79 | 0.12 | 2.95 | 0.10 | 0.79 | 1.57 |
| 3.75 | 2.63 | 0.22 | 2.25 | 0.19 | 0.75 | 1.27 |
| 3.85 | 2.20 | 0.40 | 1.85 | 0.32 | 0.51 | 1.19 |
| 3.95 | 2.30 | 0.70 | 1.20 | 0.59 | 0.27 | 0.52 |
| 4.05 | 1.89 | 1.17 | 0.63 | 0.90 | 0.15 | 0.22 |
| 4.15 | 1.23 | 1.67 | 0.39 | 1.50 | 0.07 | 0.05 |
| 4.25 | 0.61 | 1.86 | 0.21 | 2.30 | 0.01 | 0.03 |
| 4.35 | 0.24 | 1.90 | 0.32 | 2.93 | 0 | 0.01 |
| 4.45 | 0.06 | 1.53 | 0.53 | 4.00 | 0 | 0.01 |
| 4.55 | 0.02 | 1.04 | 0.72 | 4.58 | 0 | 0 |
| 4.65 | 0.01 | 0.65 | 0.94 | 4.56 | 0 | 0 |
| 4.75 | 0.02 | 0.34 | 0.90 | 3.70 | 0 | 0 |
| 4.85 | 0.05 | 0.35 | 0.70 | 2.12 | 0.02 | 0 |
| 4.95 | 0.12 | 0.47 | 0.40 | 1.11 | 0.09 | 0 |
| 5.05 | 0.44 | 0.76 | 0.38 | 0.69 | 0.15 | 0.02 |
| 5.15 | 0.82 | 0.89 | 0.45 | 0.57 | 0.36 | 0.14 |
| 5.25 | 1.29 | 0.90 | 0.87 | 0.36 | 0.63 | 0.43 |
| 5.35 | 1.25 | 0.78 | 1.32 | 0.31 | 0.91 | 1.36 |
| 5.45 | 0.74 | 0.56 | 1.60 | 0.21 | 1.28 | 2.74 |
| 5.55 | 0.37 | 0.52 | 1.53 | 0.18 | 1.70 | 3.83 |
| 5.65 | 0.28 | 0.51 | 1.47 | 0.15 | 2.38 | 3.80 |
| 5.75 | 0.56 | 0.60 | 1.36 | 0.18 | 2.80 | 3.42 |
| 5.85 | 1.12 | 0.75 | 1.36 | 0.25 | 3.14 | 2.46 |
| 5.95 | 1.76 | 1.07 | 1.24 | 0.34 | 3.02 | 1.43 |

At 1075 K:

| r (Å) | Sb–Sb | Sb–Ir | Sb–U | Ir–Ir | Ir–U | U–U |
| --- | --- | --- | --- | --- | --- | --- |
| 2.35 | 0 | 0.06 | 0 | 0 | 0.06 | 0 |
| 2.45 | 0 | 0.99 | 0 | 0 | 0.31 | 0 |
| 2.55 | 0 | 3.76 | 0 | 0 | 1.13 | 0 |
| 2.65 | 0.08 | 6.61 | 0 | 0 | 2.39 | 0 |
| 2.75 | 0.37 | 5.68 | 0 | 0 | 3.58 | 0 |
| 2.85 | 0.81 | 3.04 | 0.06 | 0 | 4.31 | 0 |
| 2.95 | 1.08 | 1.37 | 0.31 | 0.02 | 4.30 | 0.03 |
| 3.05 | 0.85 | 0.48 | 0.95 | 0.03 | 3.48 | 0.09 |
| 3.15 | 0.77 | 0.19 | 1.91 | 0.03 | 2.85 | 0.22 |
| 3.25 | 1.00 | 0.11 | 2.70 | 0.01 | 2.23 | 0.28 |
| 3.35 | 1.43 | 0.06 | 3.50 | 0.07 | 1.68 | 0.56 |
| 3.45 | 1.97 | 0.10 | 3.58 | 0.06 | 1.51 | 0.81 |
| 3.55 | 2.28 | 0.11 | 3.28 | 0.10 | 0.94 | 1.06 |
| 3.65 | 2.52 | 0.17 | 3.05 | 0.13 | 0.78 | 1.60 |
| 3.75 | 2.40 | 0.28 | 2.21 | 0.25 | 0.72 | 1.34 |
| 3.85 | 2.34 | 0.41 | 1.73 | 0.43 | 0.57 | 0.78 |
| 3.95 | 2.14 | 0.74 | 1.25 | 0.58 | 0.39 | 0.58 |
| 4.05 | 1.72 | 1.05 | 0.91 | 0.99 | 0.20 | 0.42 |
| 4.15 | 1.35 | 1.48 | 0.55 | 1.47 | 0.12 | 0.22 |
| 4.25 | 0.81 | 1.62 | 0.44 | 2.07 | 0.07 | 0.05 |
| 4.35 | 0.42 | 1.61 | 0.46 | 2.90 | 0.02 | 0.04 |
| 4.45 | 0.19 | 1.46 | 0.58 | 3.63 | 0.02 | 0.01 |
| 4.55 | 0.05 | 1.12 | 0.67 | 4.29 | 0.01 | 0.01 |
| 4.65 | 0.04 | 0.79 | 0.75 | 4.16 | 0.02 | 0.01 |
| 4.75 | 0.04 | 0.56 | 0.73 | 3.33 | 0.02 | 0 |
| 4.85 | 0.07 | 0.51 | 0.68 | 2.43 | 0.03 | 0 |
| 4.95 | 0.18 | 0.63 | 0.53 | 1.47 | 0.09 | 0.01 |
| 5.05 | 0.42 | 0.65 | 0.53 | 0.94 | 0.19 | 0.06 |
| 5.15 | 0.78 | 0.79 | 0.67 | 0.65 | 0.35 | 0.30 |
| 5.25 | 1.06 | 0.83 | 0.89 | 0.45 | 0.71 | 0.77 |
| 5.35 | 1.06 | 0.78 | 1.17 | 0.36 | 0.93 | 1.58 |
| 5.45 | 0.82 | 0.69 | 1.42 | 0.28 | 1.39 | 2.56 |
| 5.55 | 0.63 | 0.62 | 1.38 | 0.25 | 1.66 | 3.23 |
| 5.65 | 0.49 | 0.58 | 1.39 | 0.22 | 2.29 | 3.22 |
| 5.75 | 0.75 | 0.66 | 1.33 | 0.22 | 2.64 | 2.93 |
| 5.85 | 1.06 | 0.77 | 1.37 | 0.26 | 2.71 | 2.43 |
| 5.95 | 1.56 | 1.02 | 1.16 | 0.24 | 2.55 | 1.68 |

At 1325 K:

| r (Å) | Sb–Sb | Sb–Ir | Sb–U | Ir–Ir | Ir–U | U–U |
| --- | --- | --- | --- | --- | --- | --- |
| 2.35 | 0 | 0.08 | 0 | 0 | 0.08 | 0 |
| 2.45 | 0 | 1.12 | 0 | 0 | 0.48 | 0 |
| 2.55 | 0.01 | 3.62 | 0 | 0 | 1.54 | 0 |
| 2.65 | 0.05 | 6.00 | 0 | 0 | 2.74 | 0 |
| 2.75 | 0.37 | 5.33 | 0.02 | 0 | 3.65 | 0.04 |
| 2.85 | 0.62 | 3.33 | 0.11 | 0.01 | 3.80 | 0.03 |
| 2.95 | 0.91 | 1.55 | 0.35 | 0.03 | 3.97 | 0 |
| 3.05 | 1.00 | 0.74 | 1.09 | 0.02 | 3.43 | 0.15 |
| 3.15 | 0.93 | 0.36 | 1.87 | 0.08 | 2.45 | 0.33 |
| 3.25 | 1.12 | 0.20 | 2.87 | 0.09 | 2.13 | 0.42 |
| 3.35 | 1.52 | 0.10 | 3.35 | 0.06 | 1.91 | 0.57 |
| 3.45 | 1.90 | 0.12 | 3.17 | 0.08 | 1.40 | 1.00 |
| 3.55 | 2.15 | 0.14 | 3.06 | 0.14 | 0.99 | 1.06 |
| 3.65 | 2.46 | 0.23 | 2.73 | 0.15 | 0.89 | 1.17 |
| 3.75 | 2.35 | 0.30 | 2.08 | 0.33 | 0.72 | 1.00 |
| 3.85 | 2.25 | 0.44 | 1.73 | 0.50 | 0.60 | 0.85 |
| 3.95 | 1.99 | 0.70 | 1.42 | 0.68 | 0.52 | 0.53 |
| 4.05 | 1.68 | 1.01 | 1.08 | 1.01 | 0.23 | 0.44 |
| 4.15 | 1.29 | 1.21 | 0.83 | 1.56 | 0.17 | 0.35 |
| 4.25 | 0.87 | 1.35 | 0.63 | 2.20 | 0.12 | 0.17 |
| 4.35 | 0.62 | 1.51 | 0.56 | 2.65 | 0.07 | 0.07 |
| 4.45 | 0.32 | 1.36 | 0.61 | 3.27 | 0.03 | 0.04 |
| 4.55 | 0.13 | 1.18 | 0.69 | 3.74 | 0.02 | 0 |
| 4.65 | 0.09 | 0.88 | 0.68 | 3.86 | 0.03 | 0.01 |
| 4.75 | 0.06 | 0.75 | 0.71 | 3.16 | 0.03 | 0.01 |
| 4.85 | 0.11 | 0.68 | 0.65 | 2.50 | 0.06 | 0.04 |
| 4.95 | 0.22 | 0.66 | 0.64 | 1.69 | 0.11 | 0.10 |
| 5.05 | 0.44 | 0.70 | 0.72 | 1.19 | 0.25 | 0.28 |
| 5.15 | 0.70 | 0.77 | 0.75 | 0.72 | 0.37 | 0.34 |
| 5.25 | 0.89 | 0.80 | 0.99 | 0.60 | 0.69 | 1.06 |
| 5.35 | 0.98 | 0.79 | 1.07 | 0.44 | 0.88 | 1.50 |
| 5.45 | 0.92 | 0.68 | 1.21 | 0.39 | 1.31 | 2.41 |
| 5.55 | 0.67 | 0.62 | 1.26 | 0.32 | 1.69 | 2.38 |
| 5.65 | 0.64 | 0.64 | 1.30 | 0.30 | 2.16 | 2.66 |
| 5.75 | 0.72 | 0.68 | 1.24 | 0.26 | 2.57 | 2.54 |
| 5.85 | 1.03 | 0.84 | 1.17 | 0.30 | 2.41 | 2.41 |
| 5.95 | 1.33 | 1.04 | 1.11 | 0.26 | 2.45 | 2.03 |

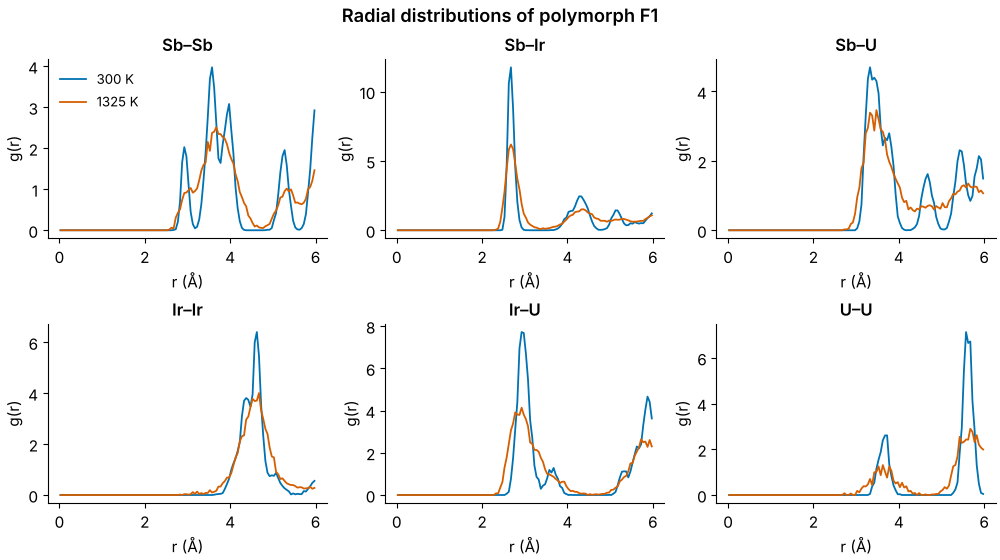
The radial distribution of each pair of elements in polymorph F1, at 300 and 1325 K.

The number of neighbours is the integral of 4πr²ρ g(r) out to the minimum after the first peak, on the finer steps. A peak under 0.8 doesn't count, and a pair is left out unless g(r), smoothed, then falls to under 1 and under 0.6 of the peak within the range gathered.

| T (K) | Pair | Peak (Å) | Height | Minimum (Å) | Of the second round the first | Of the first round the second |
| --- | --- | --- | --- | --- | --- | --- |
| 300 | Sb–Sb | 2.93 | 2.0 | 3.20 | 0.99 | 0.99 |
| 550 | Sb–Sb | 2.93 | 1.8 | 3.20 | 1.00 | 1.00 |
| 800 | Sb–Sb | 2.93 | 1.3 | 3.20 | 0.99 | 0.99 |
| 1075 | Sb–Sb | 3.68 | 2.6 | 4.75 | 9.01 | 9.01 |
| 1325 | Sb–Sb | 3.68 | 2.5 | 4.75 | 9.00 | 9.00 |
| 300 | Sb–Ir | 2.68 | 11.8 | 3.25 | 3.00 | 4.50 |
| 550 | Sb–Ir | 2.68 | 9.8 | 3.40 | 3.00 | 4.50 |
| 800 | Sb–Ir | 2.68 | 8.0 | 3.35 | 3.00 | 4.50 |
| 1075 | Sb–Ir | 2.68 | 6.7 | 3.40 | 3.01 | 4.52 |
| 1325 | Sb–Ir | 2.68 | 6.2 | 3.45 | 3.03 | 4.55 |
| 300 | Sb–U | 3.33 | 4.7 | 4.25 | 3.00 | 9.00 |
| 550 | Sb–U | 3.43 | 4.5 | 4.25 | 3.01 | 9.02 |
| 800 | Sb–U | 3.43 | 4.0 | 4.30 | 3.02 | 9.07 |
| 1075 | Sb–U | 3.48 | 3.7 | 4.30 | 3.03 | 9.09 |
| 1325 | Sb–U | 3.48 | 3.5 | 4.40 | 3.10 | 9.31 |
| 300 | Ir–Ir | 4.62 | 6.4 | 5.55 | 12.00 | 12.00 |
| 550 | Ir–Ir | 4.62 | 5.3 | 5.60 | 12.03 | 12.03 |
| 800 | Ir–Ir | 4.62 | 4.7 | 5.65 | 12.07 | 12.07 |
| 1075 | Ir–Ir | 4.58 | 4.3 | 5.70 | 12.12 | 12.12 |
| 1325 | Ir–Ir | 4.67 | 4.0 | 5.80 | 12.24 | 12.24 |
| 300 | Ir–U | 2.93 | 7.7 | 4.25 | 2.75 | 5.50 |
| 550 | Ir–U | 2.98 | 6.1 | 4.45 | 2.75 | 5.50 |
| 800 | Ir–U | 2.88 | 5.0 | 4.40 | 2.75 | 5.50 |
| 1075 | Ir–U | 2.88 | 4.3 | 4.55 | 2.75 | 5.50 |
| 1325 | Ir–U | 2.93 | 4.1 | 4.60 | 2.75 | 5.50 |
| 300 | U–U | 3.73 | 2.6 | 4.20 | 1.00 | 1.00 |
| 550 | U–U | 3.58 | 2.1 | 4.25 | 1.00 | 1.00 |
| 800 | U–U | 3.58 | 1.7 | 4.60 | 1.00 | 1.00 |
| 1075 | U–U | 3.68 | 1.6 | 4.80 | 1.00 | 1.00 |
| 1325 | U–U | 3.62 | 1.3 | 4.70 | 1.00 | 1.00 |

## Vibrational spectra

Each element's spectrum is the power of the Fourier transform of its velocities, in overlapping windows of 4 ps, with the frequencies corrected for the time step. For comparison the 576 harmonic modes of the same box were found at 0 K by finite displacements, up to 6.3 THz, and none is imaginary beyond 0.3i THz. The difference between the two is from expansion and anharmonic motion.

The spectrum of Sb in 1/THz, smoothed by a Gaussian of σ = 0.15 THz, up to 7.1 THz and without the empty rows:

| THz | Harmonic | 300 K | 550 K | 800 K | 1075 K | 1325 K |
| --- | --- | --- | --- | --- | --- | --- |
| 0.12 | 0.008 | 0.000 | 0.000 | 0.000 | 0.001 | 0.001 |
| 0.38 | 0.002 | 0.000 | 0.001 | 0.001 | 0.005 | 0.007 |
| 0.62 | 0.013 | 0.003 | 0.004 | 0.008 | 0.022 | 0.026 |
| 0.88 | 0.033 | 0.021 | 0.021 | 0.032 | 0.049 | 0.058 |
| 1.12 | 0.057 | 0.047 | 0.051 | 0.060 | 0.071 | 0.095 |
| 1.38 | 0.082 | 0.061 | 0.077 | 0.083 | 0.101 | 0.125 |
| 1.62 | 0.088 | 0.085 | 0.099 | 0.119 | 0.135 | 0.149 |
| 1.88 | 0.119 | 0.124 | 0.128 | 0.159 | 0.153 | 0.164 |
| 2.12 | 0.157 | 0.156 | 0.156 | 0.179 | 0.159 | 0.162 |
| 2.38 | 0.164 | 0.158 | 0.160 | 0.171 | 0.160 | 0.162 |
| 2.62 | 0.136 | 0.149 | 0.151 | 0.152 | 0.162 | 0.167 |
| 2.88 | 0.144 | 0.154 | 0.137 | 0.140 | 0.157 | 0.160 |
| 3.12 | 0.120 | 0.139 | 0.126 | 0.133 | 0.137 | 0.142 |
| 3.38 | 0.121 | 0.102 | 0.107 | 0.108 | 0.115 | 0.142 |
| 3.62 | 0.071 | 0.068 | 0.080 | 0.090 | 0.130 | 0.176 |
| 3.88 | 0.050 | 0.051 | 0.074 | 0.117 | 0.192 | 0.235 |
| 4.12 | 0.023 | 0.081 | 0.128 | 0.213 | 0.277 | 0.289 |
| 4.38 | 0.110 | 0.208 | 0.281 | 0.334 | 0.314 | 0.305 |
| 4.62 | 0.349 | 0.388 | 0.404 | 0.361 | 0.304 | 0.294 |
| 4.88 | 0.463 | 0.452 | 0.379 | 0.331 | 0.298 | 0.282 |
| 5.12 | 0.377 | 0.373 | 0.333 | 0.312 | 0.285 | 0.254 |
| 5.38 | 0.343 | 0.300 | 0.318 | 0.289 | 0.252 | 0.192 |
| 5.62 | 0.255 | 0.293 | 0.285 | 0.246 | 0.188 | 0.119 |
| 5.88 | 0.260 | 0.275 | 0.239 | 0.158 | 0.107 | 0.069 |
| 6.12 | 0.277 | 0.181 | 0.136 | 0.069 | 0.054 | 0.043 |
| 6.38 | 0.159 | 0.067 | 0.041 | 0.027 | 0.032 | 0.030 |
| 6.62 | 0.010 | 0.014 | 0.015 | 0.016 | 0.022 | 0.023 |
| 6.88 | 0.000 | 0.006 | 0.010 | 0.013 | 0.017 | 0.019 |
| 7.12 | 0.000 | 0.005 | 0.008 | 0.011 | 0.014 | 0.016 |

The spectrum of Ir in 1/THz, smoothed by a Gaussian of σ = 0.15 THz, up to 7.1 THz and without the empty rows:

| THz | Harmonic | 300 K | 550 K | 800 K | 1075 K | 1325 K |
| --- | --- | --- | --- | --- | --- | --- |
| 0.12 | 0.012 | 0.000 | 0.001 | 0.002 | 0.004 | 0.006 |
| 0.38 | 0.011 | 0.002 | 0.003 | 0.007 | 0.015 | 0.024 |
| 0.62 | 0.063 | 0.011 | 0.016 | 0.030 | 0.058 | 0.074 |
| 0.88 | 0.152 | 0.080 | 0.081 | 0.102 | 0.146 | 0.158 |
| 1.12 | 0.238 | 0.209 | 0.195 | 0.202 | 0.226 | 0.230 |
| 1.38 | 0.251 | 0.274 | 0.263 | 0.259 | 0.254 | 0.258 |
| 1.62 | 0.246 | 0.269 | 0.263 | 0.268 | 0.258 | 0.279 |
| 1.88 | 0.253 | 0.281 | 0.268 | 0.289 | 0.274 | 0.307 |
| 2.12 | 0.266 | 0.296 | 0.282 | 0.310 | 0.286 | 0.301 |
| 2.38 | 0.196 | 0.267 | 0.269 | 0.283 | 0.273 | 0.277 |
| 2.62 | 0.189 | 0.240 | 0.240 | 0.233 | 0.258 | 0.272 |
| 2.88 | 0.196 | 0.223 | 0.215 | 0.225 | 0.261 | 0.266 |
| 3.12 | 0.187 | 0.205 | 0.236 | 0.247 | 0.242 | 0.219 |
| 3.38 | 0.269 | 0.196 | 0.236 | 0.220 | 0.183 | 0.159 |
| 3.62 | 0.213 | 0.165 | 0.189 | 0.162 | 0.136 | 0.120 |
| 3.88 | 0.161 | 0.129 | 0.145 | 0.107 | 0.108 | 0.102 |
| 4.12 | 0.056 | 0.082 | 0.088 | 0.080 | 0.097 | 0.109 |
| 4.38 | 0.019 | 0.056 | 0.074 | 0.098 | 0.105 | 0.118 |
| 4.62 | 0.074 | 0.096 | 0.106 | 0.115 | 0.115 | 0.116 |
| 4.88 | 0.133 | 0.145 | 0.124 | 0.118 | 0.120 | 0.118 |
| 5.12 | 0.139 | 0.143 | 0.119 | 0.115 | 0.124 | 0.124 |
| 5.38 | 0.127 | 0.111 | 0.111 | 0.132 | 0.132 | 0.109 |
| 5.62 | 0.074 | 0.121 | 0.136 | 0.150 | 0.114 | 0.073 |
| 5.88 | 0.130 | 0.166 | 0.158 | 0.111 | 0.069 | 0.042 |
| 6.12 | 0.203 | 0.138 | 0.099 | 0.048 | 0.034 | 0.026 |
| 6.38 | 0.122 | 0.054 | 0.029 | 0.018 | 0.019 | 0.018 |
| 6.62 | 0.008 | 0.010 | 0.009 | 0.010 | 0.013 | 0.014 |
| 6.88 | 0.000 | 0.004 | 0.006 | 0.008 | 0.010 | 0.011 |
| 7.12 | 0.000 | 0.003 | 0.005 | 0.007 | 0.008 | 0.009 |

The spectrum of U in 1/THz, smoothed by a Gaussian of σ = 0.15 THz, up to 7.1 THz and without the empty rows:

| THz | Harmonic | 300 K | 550 K | 800 K | 1075 K | 1325 K |
| --- | --- | --- | --- | --- | --- | --- |
| 0.12 | 0.015 | 0.001 | 0.001 | 0.002 | 0.004 | 0.006 |
| 0.38 | 0.003 | 0.002 | 0.004 | 0.008 | 0.019 | 0.027 |
| 0.62 | 0.013 | 0.013 | 0.018 | 0.039 | 0.084 | 0.093 |
| 0.88 | 0.063 | 0.090 | 0.101 | 0.149 | 0.236 | 0.222 |
| 1.12 | 0.200 | 0.263 | 0.281 | 0.294 | 0.380 | 0.391 |
| 1.38 | 0.377 | 0.426 | 0.434 | 0.396 | 0.465 | 0.501 |
| 1.62 | 0.438 | 0.481 | 0.488 | 0.478 | 0.537 | 0.529 |
| 1.88 | 0.501 | 0.538 | 0.557 | 0.570 | 0.520 | 0.510 |
| 2.12 | 0.626 | 0.599 | 0.584 | 0.576 | 0.426 | 0.438 |
| 2.38 | 0.554 | 0.501 | 0.477 | 0.451 | 0.333 | 0.332 |
| 2.62 | 0.447 | 0.348 | 0.335 | 0.302 | 0.239 | 0.220 |
| 2.88 | 0.323 | 0.242 | 0.211 | 0.191 | 0.168 | 0.149 |
| 3.12 | 0.141 | 0.147 | 0.131 | 0.127 | 0.122 | 0.116 |
| 3.38 | 0.092 | 0.085 | 0.089 | 0.089 | 0.087 | 0.089 |
| 3.62 | 0.052 | 0.054 | 0.057 | 0.061 | 0.064 | 0.066 |
| 3.88 | 0.018 | 0.033 | 0.035 | 0.041 | 0.050 | 0.053 |
| 4.12 | 0.004 | 0.020 | 0.024 | 0.034 | 0.046 | 0.048 |
| 4.38 | 0.006 | 0.020 | 0.025 | 0.036 | 0.043 | 0.042 |
| 4.62 | 0.021 | 0.025 | 0.028 | 0.033 | 0.035 | 0.035 |
| 4.88 | 0.021 | 0.023 | 0.023 | 0.027 | 0.030 | 0.030 |
| 5.12 | 0.015 | 0.018 | 0.021 | 0.025 | 0.028 | 0.024 |
| 5.38 | 0.016 | 0.018 | 0.024 | 0.022 | 0.023 | 0.018 |
| 5.62 | 0.016 | 0.018 | 0.019 | 0.015 | 0.015 | 0.013 |
| 5.88 | 0.012 | 0.014 | 0.011 | 0.009 | 0.010 | 0.009 |
| 6.12 | 0.008 | 0.007 | 0.006 | 0.005 | 0.007 | 0.007 |
| 6.38 | 0.004 | 0.003 | 0.003 | 0.003 | 0.005 | 0.005 |
| 6.62 | 0.000 | 0.001 | 0.002 | 0.002 | 0.003 | 0.004 |
| 6.88 | 0.000 | 0.001 | 0.001 | 0.002 | 0.003 | 0.003 |
| 7.12 | 0.000 | 0.001 | 0.001 | 0.002 | 0.002 | 0.003 |

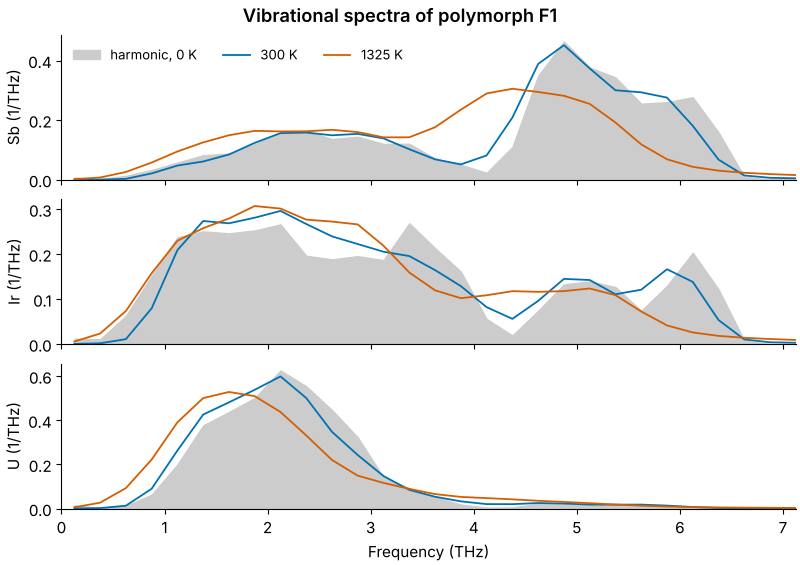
Each element's vibrational spectrum in polymorph F1, from its velocities at 300 and 1325 K, over the harmonic spectrum of the same box at 0 K (grey). Each curve has an area of 1.

Each element's mean frequency is the first moment of its spectrum before smoothing, from 0.2 THz to a quarter above the highest harmonic mode. Broad tails count in it, so it can rise while the peaks fall. The table has it in THz, with the error from the scatter between parts of the run, as a root mean square over the temperatures, and its change from the harmonic one.

| Element | Harmonic | 300 K | 550 K | 800 K | 1075 K | 1325 K |
| --- | --- | --- | --- | --- | --- | --- |
| Sb | 4.32 | 4.31 ± 0.03 (−0.3%) | 4.22 ± 0.03 (−2.2%) | 4.04 ± 0.03 (−6.5%) | 3.90 ± 0.03 (−9.6%) | 3.74 ± 0.03 (−13.3%) |
| Ir | 3.15 | 3.18 ± 0.03 (+0.9%) | 3.15 ± 0.03 (+0.1%) | 3.05 ± 0.03 (−3.2%) | 2.96 ± 0.03 (−6.1%) | 2.85 ± 0.03 (−9.6%) |
| U | 2.21 | 2.19 ± 0.02 (−1.0%) | 2.18 ± 0.02 (−1.4%) | 2.17 ± 0.02 (−1.9%) | 2.09 ± 0.02 (−5.5%) | 2.07 ± 0.02 (−6.4%) |
